# The melt: density, structure, diffusion and viscosity: TiSi3PbSe9, polymorph F2

The nominal charges in TiSi3PbSe9 are Ti +4, Si +4, Pb +2 and Se -2.

Classical molecular dynamics of the melt in a learned interatomic potential, with diffusion from mean squared displacements and viscosity from the Green–Kubo relation. A melt has no memory of a polymorph, so this holds for the composition. The box holds 336 atoms for 82 ps, so the melt cannot part into two liquids or lose a gas as a real one might, and diffusion in so small a box is somewhat too slow. The nuclei are classical, and the potential has no explicit electrons.

A box of 336 atoms was melted at 2070 K and drawn out into a cube. Copies were run at 1.05, 1.2 and 1.35 times 1500 K, a working value that was set from the runs on polymorph F2 and is not a melting point. Each settled for 12 ps and was measured for 20 ps at zero pressure, and then ran for 50 ps at its mean volume with a weak thermostat. The time step was 3 fs.

A run is left out if it swelled to over 2.5 times the volume of the crystal at rest, as when something boils off, or if its volume drifted steadily by over 6% from the first three tenths of the measured stretch to the last three. So is any run hotter than one that swelled.

| T (K) | Volume over the crystal's | Drift (%) | Kept |
| --- | --- | --- | --- |
| 1580 | 1.26 ± 0.01 | 0.6 | yes |
| 1800 | 1.32 ± 0.02 | -4.3 | yes |
| 2030 | 1.30 ± 0.02 | 0.0 | yes |

At 1800 K the volume still changed by over 3%, so the values there are rough.

## Density and heat capacity

The enthalpy is measured from the crystal at rest, whose volume is 25.87 Å³ per atom. Errors are from five blocks, and are doubled, since a melt's blocks are correlated. The density is 1.66054 × 75.004/V, where 75.004 is the mean atomic mass.

| T set (K) | T found (K) | Enthalpy (meV/atom) | V (Å³/atom) | Density (g/cm³) |
| --- | --- | --- | --- | --- |
| 1580 | 1568 | 562.9 ± 7.9 | 32.63 ± 0.31 | 3.817 ± 0.036 |
| 1800 | 1824 | 709.9 ± 11.7 | 34.10 ± 0.54 | 3.653 ± 0.058 |
| 2030 | 2022 | 825.3 ± 12.7 | 33.58 ± 0.39 | 3.709 ± 0.043 |

A melt that is still settling, or boiling, shows a drift. These are successive tenths of each measured stretch, as the enthalpy and V.

| Tenth | 1580 K | 1800 K | 2030 K |
| --- | --- | --- | --- |
| 1 | 573.3, 32.45 | 731.0, 34.70 | 828.4, 34.36 |
| 2 | 572.3, 31.83 | 713.0, 35.17 | 839.0, 32.94 |
| 3 | 555.2, 32.98 | 732.1, 35.14 | 832.7, 33.98 |
| 4 | 578.9, 33.16 | 704.1, 33.65 | 843.8, 33.75 |
| 5 | 575.4, 33.11 | 715.4, 33.46 | 837.1, 32.65 |
| 6 | 559.1, 32.46 | 697.3, 33.91 | 827.3, 32.98 |
| 7 | 546.1, 32.43 | 711.7, 34.45 | 819.6, 33.80 |
| 8 | 558.0, 32.85 | 717.2, 33.66 | 818.8, 33.62 |
| 9 | 544.9, 32.51 | 691.9, 33.42 | 812.5, 33.38 |
| 10 | 565.6, 32.49 | 685.9, 33.39 | 794.0, 34.30 |

A straight line's slope is Σ (T − T̄) y / Σ (T − T̄)², with the temperatures found, and its error is from the points' errors or their scatter, whichever is larger. With y = ln V the expansion is 7.09/103619 = 68 ± 71 × 10⁻⁶/K, and with y the enthalpy the heat capacity is 59877/103619 = 0.5779 meV/K per atom, or 6.71 ± 0.37 k.

## Structure

g(r) is the density of one element's atoms at a distance r from another's, over their mean density. It was gathered in steps of 0.05 Å, and is printed in steps of 0.1 Å from the first that isn't empty.

At 1580 K:

| r (Å) | Si–Si | Si–Ti | Si–Se | Si–Pb | Ti–Ti | Ti–Se | Ti–Pb | Se–Se | Se–Pb | Pb–Pb |
| --- | --- | --- | --- | --- | --- | --- | --- | --- | --- | --- |
| 1.95 | 0 | 0 | 0.05 | 0 | 0 | 0 | 0 | 0 | 0 | 0 |
| 2.05 | 0.04 | 0 | 1.06 | 0 | 0 | 0.03 | 0 | 0 | 0 | 0 |
| 2.15 | 0.18 | 0 | 4.56 | 0 | 0 | 0.43 | 0 | 0.02 | 0 | 0 |
| 2.25 | 0.75 | 0 | 8.24 | 0 | 0 | 2.20 | 0 | 0.13 | 0 | 0 |
| 2.35 | 1.33 | 0.05 | 7.28 | 0 | 0 | 4.67 | 0 | 0.22 | 0.01 | 0 |
| 2.45 | 1.11 | 0.08 | 3.92 | 0 | 0 | 6.14 | 0 | 0.18 | 0.15 | 0 |
| 2.55 | 0.62 | 0.15 | 1.71 | 0.02 | 0.18 | 5.76 | 0 | 0.12 | 0.67 | 0 |
| 2.65 | 0.58 | 0.32 | 0.67 | 0.03 | 0.17 | 4.68 | 0 | 0.08 | 1.50 | 0 |
| 2.75 | 0.82 | 0.56 | 0.30 | 0.07 | 0.38 | 2.93 | 0.02 | 0.09 | 2.20 | 0 |
| 2.85 | 1.26 | 0.73 | 0.17 | 0.10 | 1.11 | 1.90 | 0.06 | 0.15 | 2.51 | 0.03 |
| 2.95 | 1.48 | 1.22 | 0.13 | 0.19 | 1.39 | 1.18 | 0.09 | 0.25 | 2.44 | 0.05 |
| 3.05 | 1.68 | 1.57 | 0.13 | 0.25 | 1.85 | 0.71 | 0.26 | 0.45 | 2.28 | 0.05 |
| 3.15 | 1.48 | 1.62 | 0.17 | 0.55 | 2.41 | 0.51 | 0.30 | 0.70 | 1.90 | 0.14 |
| 3.25 | 1.38 | 1.61 | 0.23 | 0.63 | 2.50 | 0.35 | 0.57 | 1.04 | 1.58 | 0.07 |
| 3.35 | 1.52 | 1.66 | 0.31 | 1.01 | 2.70 | 0.34 | 0.72 | 1.41 | 1.38 | 0.23 |
| 3.45 | 1.43 | 1.57 | 0.38 | 1.15 | 2.40 | 0.27 | 0.89 | 1.83 | 1.21 | 0.52 |
| 3.55 | 1.43 | 1.37 | 0.49 | 1.26 | 2.53 | 0.25 | 1.08 | 2.11 | 1.15 | 0.36 |
| 3.65 | 1.49 | 1.21 | 0.57 | 1.47 | 1.86 | 0.29 | 1.00 | 2.28 | 1.03 | 0.48 |
| 3.75 | 1.27 | 1.07 | 0.61 | 1.52 | 1.91 | 0.31 | 1.31 | 2.25 | 0.92 | 0.59 |
| 3.85 | 1.11 | 1.08 | 0.72 | 1.49 | 1.92 | 0.33 | 1.25 | 2.11 | 0.93 | 0.68 |
| 3.95 | 0.85 | 1.00 | 0.76 | 1.49 | 1.42 | 0.42 | 1.32 | 1.90 | 0.82 | 0.78 |
| 4.05 | 0.71 | 0.97 | 0.78 | 1.48 | 1.43 | 0.49 | 1.40 | 1.65 | 0.82 | 1.02 |
| 4.15 | 0.59 | 0.92 | 0.80 | 1.36 | 1.15 | 0.52 | 1.47 | 1.41 | 0.81 | 0.93 |
| 4.25 | 0.46 | 0.83 | 0.87 | 1.26 | 1.37 | 0.62 | 1.50 | 1.17 | 0.81 | 0.78 |
| 4.35 | 0.37 | 0.72 | 0.88 | 1.34 | 1.30 | 0.70 | 1.32 | 0.97 | 0.84 | 1.14 |
| 4.45 | 0.33 | 0.64 | 0.86 | 1.26 | 1.62 | 0.79 | 1.45 | 0.85 | 0.75 | 1.06 |
| 4.55 | 0.42 | 0.56 | 0.95 | 1.25 | 1.29 | 0.88 | 1.16 | 0.75 | 0.80 | 1.04 |
| 4.65 | 0.38 | 0.48 | 0.99 | 1.14 | 1.50 | 0.98 | 1.34 | 0.73 | 0.80 | 0.97 |
| 4.75 | 0.42 | 0.45 | 1.01 | 1.14 | 1.26 | 1.01 | 1.31 | 0.72 | 0.77 | 0.93 |
| 4.85 | 0.49 | 0.42 | 1.05 | 1.10 | 1.19 | 1.06 | 1.31 | 0.70 | 0.83 | 1.15 |
| 4.95 | 0.50 | 0.40 | 1.07 | 1.08 | 1.30 | 1.10 | 1.25 | 0.70 | 0.79 | 0.93 |
| 5.05 | 0.59 | 0.40 | 1.11 | 1.00 | 0.95 | 1.13 | 1.19 | 0.70 | 0.84 | 1.02 |
| 5.15 | 0.60 | 0.42 | 1.13 | 0.96 | 0.77 | 1.17 | 1.15 | 0.71 | 0.91 | 1.02 |
| 5.25 | 0.67 | 0.48 | 1.18 | 1.03 | 0.82 | 1.20 | 1.03 | 0.73 | 0.94 | 1.01 |
| 5.35 | 0.71 | 0.48 | 1.16 | 0.98 | 0.66 | 1.20 | 1.07 | 0.73 | 0.99 | 1.09 |
| 5.45 | 0.82 | 0.54 | 1.20 | 1.05 | 0.74 | 1.25 | 0.99 | 0.77 | 0.99 | 1.11 |
| 5.55 | 0.84 | 0.61 | 1.16 | 1.06 | 0.67 | 1.20 | 1.01 | 0.79 | 1.05 | 1.11 |
| 5.65 | 0.95 | 0.66 | 1.14 | 0.99 | 0.75 | 1.19 | 1.02 | 0.81 | 1.05 | 1.16 |
| 5.75 | 0.98 | 0.74 | 1.07 | 0.99 | 0.84 | 1.15 | 0.90 | 0.85 | 1.09 | 1.10 |
| 5.85 | 1.02 | 0.84 | 1.03 | 0.95 | 0.91 | 1.12 | 1.00 | 0.87 | 1.10 | 1.21 |
| 5.95 | 1.09 | 0.90 | 0.98 | 0.88 | 0.98 | 1.12 | 1.00 | 0.92 | 1.12 | 1.13 |

At 1800 K:

| r (Å) | Si–Si | Si–Ti | Si–Se | Si–Pb | Ti–Ti | Ti–Se | Ti–Pb | Se–Se | Se–Pb | Pb–Pb |
| --- | --- | --- | --- | --- | --- | --- | --- | --- | --- | --- |
| 1.95 | 0 | 0 | 0.09 | 0 | 0 | 0 | 0 | 0 | 0 | 0 |
| 2.05 | 0.05 | 0 | 1.33 | 0 | 0 | 0.10 | 0 | 0 | 0 | 0 |
| 2.15 | 0.18 | 0 | 4.91 | 0 | 0 | 0.70 | 0 | 0.03 | 0 | 0 |
| 2.25 | 0.62 | 0.02 | 7.68 | 0 | 0 | 2.56 | 0 | 0.14 | 0 | 0 |
| 2.35 | 0.77 | 0.08 | 6.67 | 0 | 0 | 4.85 | 0 | 0.25 | 0.02 | 0 |
| 2.45 | 0.81 | 0.21 | 3.95 | 0.01 | 0.04 | 5.88 | 0 | 0.22 | 0.20 | 0 |
| 2.55 | 0.60 | 0.33 | 2.04 | 0.02 | 0.15 | 5.31 | 0 | 0.15 | 0.86 | 0 |
| 2.65 | 0.73 | 0.58 | 0.97 | 0.05 | 0.42 | 4.55 | 0 | 0.12 | 1.70 | 0 |
| 2.75 | 0.96 | 0.70 | 0.50 | 0.08 | 0.49 | 3.01 | 0 | 0.11 | 2.23 | 0 |
| 2.85 | 1.23 | 0.98 | 0.31 | 0.19 | 0.70 | 1.81 | 0.06 | 0.19 | 2.44 | 0.06 |
| 2.95 | 1.60 | 1.36 | 0.22 | 0.25 | 0.88 | 1.21 | 0.10 | 0.31 | 2.40 | 0.12 |
| 3.05 | 1.58 | 1.54 | 0.21 | 0.35 | 1.84 | 0.80 | 0.24 | 0.49 | 2.17 | 0.19 |
| 3.15 | 1.54 | 1.66 | 0.24 | 0.50 | 1.93 | 0.59 | 0.46 | 0.73 | 1.90 | 0.20 |
| 3.25 | 1.36 | 1.63 | 0.30 | 0.82 | 2.41 | 0.45 | 0.53 | 1.05 | 1.64 | 0.50 |
| 3.35 | 1.34 | 1.68 | 0.33 | 0.93 | 2.65 | 0.38 | 0.72 | 1.41 | 1.47 | 0.33 |
| 3.45 | 1.25 | 1.59 | 0.42 | 1.17 | 2.64 | 0.32 | 0.94 | 1.75 | 1.24 | 0.46 |
| 3.55 | 1.24 | 1.45 | 0.51 | 1.28 | 2.63 | 0.33 | 1.20 | 2.00 | 1.06 | 0.55 |
| 3.65 | 1.09 | 1.33 | 0.55 | 1.41 | 1.69 | 0.31 | 1.18 | 2.16 | 1.06 | 0.65 |
| 3.75 | 1.23 | 1.23 | 0.61 | 1.46 | 1.84 | 0.31 | 1.36 | 2.16 | 0.95 | 0.67 |
| 3.85 | 1.08 | 1.09 | 0.67 | 1.51 | 1.56 | 0.38 | 1.19 | 2.04 | 0.93 | 0.86 |
| 3.95 | 0.88 | 1.13 | 0.70 | 1.38 | 1.31 | 0.44 | 1.39 | 1.86 | 0.92 | 0.72 |
| 4.05 | 0.72 | 1.01 | 0.73 | 1.47 | 1.60 | 0.49 | 1.25 | 1.64 | 0.82 | 1.08 |
| 4.15 | 0.64 | 0.95 | 0.79 | 1.46 | 1.12 | 0.60 | 1.46 | 1.39 | 0.77 | 0.98 |
| 4.25 | 0.49 | 0.93 | 0.79 | 1.35 | 0.97 | 0.64 | 1.26 | 1.22 | 0.79 | 1.09 |
| 4.35 | 0.42 | 0.84 | 0.86 | 1.20 | 1.09 | 0.75 | 1.44 | 1.02 | 0.76 | 1.10 |
| 4.45 | 0.46 | 0.83 | 0.90 | 1.19 | 0.89 | 0.79 | 1.47 | 0.91 | 0.81 | 1.02 |
| 4.55 | 0.40 | 0.70 | 0.92 | 1.24 | 0.86 | 0.87 | 1.32 | 0.80 | 0.83 | 1.07 |
| 4.65 | 0.46 | 0.57 | 0.96 | 1.08 | 0.92 | 0.91 | 1.36 | 0.77 | 0.81 | 1.01 |
| 4.75 | 0.42 | 0.58 | 1.02 | 1.17 | 0.94 | 1.00 | 1.34 | 0.74 | 0.84 | 1.08 |
| 4.85 | 0.46 | 0.54 | 1.03 | 1.12 | 0.86 | 1.01 | 1.36 | 0.74 | 0.87 | 0.91 |
| 4.95 | 0.50 | 0.51 | 1.10 | 1.01 | 0.72 | 1.07 | 1.30 | 0.72 | 0.85 | 1.13 |
| 5.05 | 0.55 | 0.53 | 1.12 | 1.03 | 0.69 | 1.11 | 1.21 | 0.70 | 0.85 | 1.08 |
| 5.15 | 0.62 | 0.57 | 1.13 | 1.01 | 0.56 | 1.15 | 1.28 | 0.73 | 0.90 | 1.06 |
| 5.25 | 0.70 | 0.54 | 1.15 | 0.96 | 0.61 | 1.17 | 1.25 | 0.75 | 0.94 | 0.94 |
| 5.35 | 0.71 | 0.57 | 1.16 | 0.93 | 0.63 | 1.18 | 1.09 | 0.76 | 0.98 | 1.19 |
| 5.45 | 0.83 | 0.69 | 1.14 | 0.92 | 0.50 | 1.14 | 1.07 | 0.78 | 1.01 | 1.16 |
| 5.55 | 0.81 | 0.67 | 1.15 | 0.91 | 0.69 | 1.17 | 1.16 | 0.79 | 1.06 | 1.03 |
| 5.65 | 0.88 | 0.78 | 1.11 | 0.97 | 0.62 | 1.15 | 1.15 | 0.81 | 1.08 | 1.09 |
| 5.75 | 0.99 | 0.79 | 1.08 | 0.86 | 0.66 | 1.15 | 1.13 | 0.86 | 1.09 | 1.18 |
| 5.85 | 1.03 | 0.86 | 1.04 | 0.87 | 0.71 | 1.15 | 1.10 | 0.87 | 1.14 | 1.09 |
| 5.95 | 1.06 | 0.91 | 0.99 | 0.90 | 0.67 | 1.08 | 0.99 | 0.91 | 1.16 | 1.11 |

At 2030 K:

| r (Å) | Si–Si | Si–Ti | Si–Se | Si–Pb | Ti–Ti | Ti–Se | Ti–Pb | Se–Se | Se–Pb | Pb–Pb |
| --- | --- | --- | --- | --- | --- | --- | --- | --- | --- | --- |
| 1.95 | 0 | 0 | 0.16 | 0 | 0 | 0 | 0 | 0 | 0 | 0 |
| 2.05 | 0.06 | 0 | 1.49 | 0 | 0 | 0.10 | 0 | 0.01 | 0 | 0 |
| 2.15 | 0.25 | 0 | 4.42 | 0 | 0 | 0.77 | 0 | 0.06 | 0 | 0 |
| 2.25 | 0.64 | 0.02 | 6.42 | 0 | 0 | 2.60 | 0 | 0.20 | 0.01 | 0 |
| 2.35 | 1.07 | 0.11 | 5.82 | 0.01 | 0 | 4.64 | 0 | 0.31 | 0.04 | 0 |
| 2.45 | 0.89 | 0.26 | 3.76 | 0.01 | 0 | 5.74 | 0 | 0.30 | 0.27 | 0 |
| 2.55 | 0.71 | 0.54 | 2.09 | 0.06 | 0.04 | 5.14 | 0 | 0.21 | 0.90 | 0 |
| 2.65 | 0.73 | 0.63 | 1.12 | 0.09 | 0.10 | 4.10 | 0.02 | 0.19 | 1.46 | 0 |
| 2.75 | 0.80 | 0.90 | 0.66 | 0.18 | 0.26 | 2.79 | 0.03 | 0.21 | 2.13 | 0 |
| 2.85 | 0.99 | 1.12 | 0.46 | 0.29 | 0.75 | 2.00 | 0.08 | 0.28 | 2.40 | 0.12 |
| 2.95 | 1.17 | 1.28 | 0.34 | 0.38 | 0.79 | 1.25 | 0.17 | 0.43 | 2.33 | 0.14 |
| 3.05 | 1.20 | 1.53 | 0.36 | 0.56 | 1.32 | 0.86 | 0.29 | 0.58 | 2.12 | 0.19 |
| 3.15 | 1.27 | 1.54 | 0.35 | 0.83 | 1.58 | 0.62 | 0.32 | 0.79 | 1.76 | 0.22 |
| 3.25 | 1.23 | 1.43 | 0.37 | 0.74 | 1.70 | 0.48 | 0.53 | 1.09 | 1.53 | 0.30 |
| 3.35 | 1.15 | 1.70 | 0.45 | 1.00 | 1.84 | 0.45 | 0.48 | 1.38 | 1.42 | 0.46 |
| 3.45 | 1.10 | 1.60 | 0.49 | 1.22 | 1.91 | 0.38 | 0.78 | 1.66 | 1.24 | 0.37 |
| 3.55 | 1.15 | 1.56 | 0.54 | 1.26 | 1.23 | 0.36 | 0.97 | 1.85 | 1.12 | 0.60 |
| 3.65 | 1.13 | 1.37 | 0.61 | 1.38 | 1.35 | 0.35 | 0.95 | 1.97 | 1.07 | 0.50 |
| 3.75 | 1.11 | 1.27 | 0.68 | 1.37 | 1.71 | 0.37 | 0.88 | 1.94 | 0.95 | 0.65 |
| 3.85 | 1.09 | 1.22 | 0.73 | 1.31 | 1.31 | 0.44 | 1.20 | 1.87 | 0.97 | 0.76 |
| 3.95 | 0.90 | 1.21 | 0.76 | 1.37 | 1.20 | 0.49 | 1.07 | 1.76 | 0.87 | 0.94 |
| 4.05 | 0.90 | 1.11 | 0.79 | 1.40 | 1.14 | 0.56 | 1.15 | 1.57 | 0.87 | 0.87 |
| 4.15 | 0.70 | 1.07 | 0.81 | 1.28 | 1.11 | 0.57 | 1.00 | 1.36 | 0.81 | 0.95 |
| 4.25 | 0.68 | 0.96 | 0.81 | 1.37 | 1.02 | 0.68 | 1.08 | 1.21 | 0.81 | 0.90 |
| 4.35 | 0.61 | 1.01 | 0.86 | 1.30 | 1.08 | 0.72 | 1.27 | 1.06 | 0.83 | 0.96 |
| 4.45 | 0.54 | 0.79 | 0.87 | 1.25 | 0.94 | 0.76 | 1.07 | 0.95 | 0.81 | 1.02 |
| 4.55 | 0.60 | 0.82 | 0.92 | 1.18 | 1.01 | 0.87 | 1.11 | 0.88 | 0.85 | 1.03 |
| 4.65 | 0.58 | 0.69 | 0.94 | 1.16 | 0.94 | 0.96 | 1.13 | 0.81 | 0.79 | 1.24 |
| 4.75 | 0.52 | 0.73 | 1.00 | 1.14 | 1.12 | 0.96 | 1.37 | 0.77 | 0.85 | 1.01 |
| 4.85 | 0.58 | 0.62 | 1.01 | 1.05 | 0.88 | 0.98 | 1.22 | 0.77 | 0.82 | 1.16 |
| 4.95 | 0.64 | 0.64 | 1.07 | 1.10 | 0.81 | 1.05 | 1.33 | 0.76 | 0.88 | 1.01 |
| 5.05 | 0.64 | 0.66 | 1.13 | 0.95 | 0.79 | 1.04 | 1.10 | 0.77 | 0.93 | 1.14 |
| 5.15 | 0.71 | 0.65 | 1.14 | 1.05 | 0.85 | 1.11 | 1.18 | 0.77 | 0.89 | 0.99 |
| 5.25 | 0.73 | 0.64 | 1.15 | 1.06 | 0.78 | 1.16 | 1.10 | 0.77 | 0.93 | 1.04 |
| 5.35 | 0.82 | 0.67 | 1.13 | 1.00 | 0.76 | 1.15 | 1.20 | 0.80 | 0.93 | 1.01 |
| 5.45 | 0.85 | 0.66 | 1.16 | 0.99 | 0.61 | 1.14 | 1.14 | 0.80 | 1.01 | 1.08 |
| 5.55 | 0.92 | 0.78 | 1.13 | 1.01 | 0.73 | 1.18 | 1.00 | 0.82 | 1.01 | 1.04 |
| 5.65 | 0.94 | 0.81 | 1.11 | 0.93 | 0.52 | 1.23 | 1.19 | 0.86 | 1.09 | 1.03 |
| 5.75 | 0.95 | 0.85 | 1.09 | 0.94 | 0.76 | 1.13 | 1.04 | 0.88 | 1.06 | 0.95 |
| 5.85 | 1.01 | 0.85 | 1.06 | 0.93 | 0.79 | 1.13 | 0.98 | 0.89 | 1.03 | 1.06 |
| 5.95 | 1.03 | 0.95 | 1.01 | 1.01 | 0.76 | 1.14 | 0.97 | 0.93 | 1.10 | 1.09 |

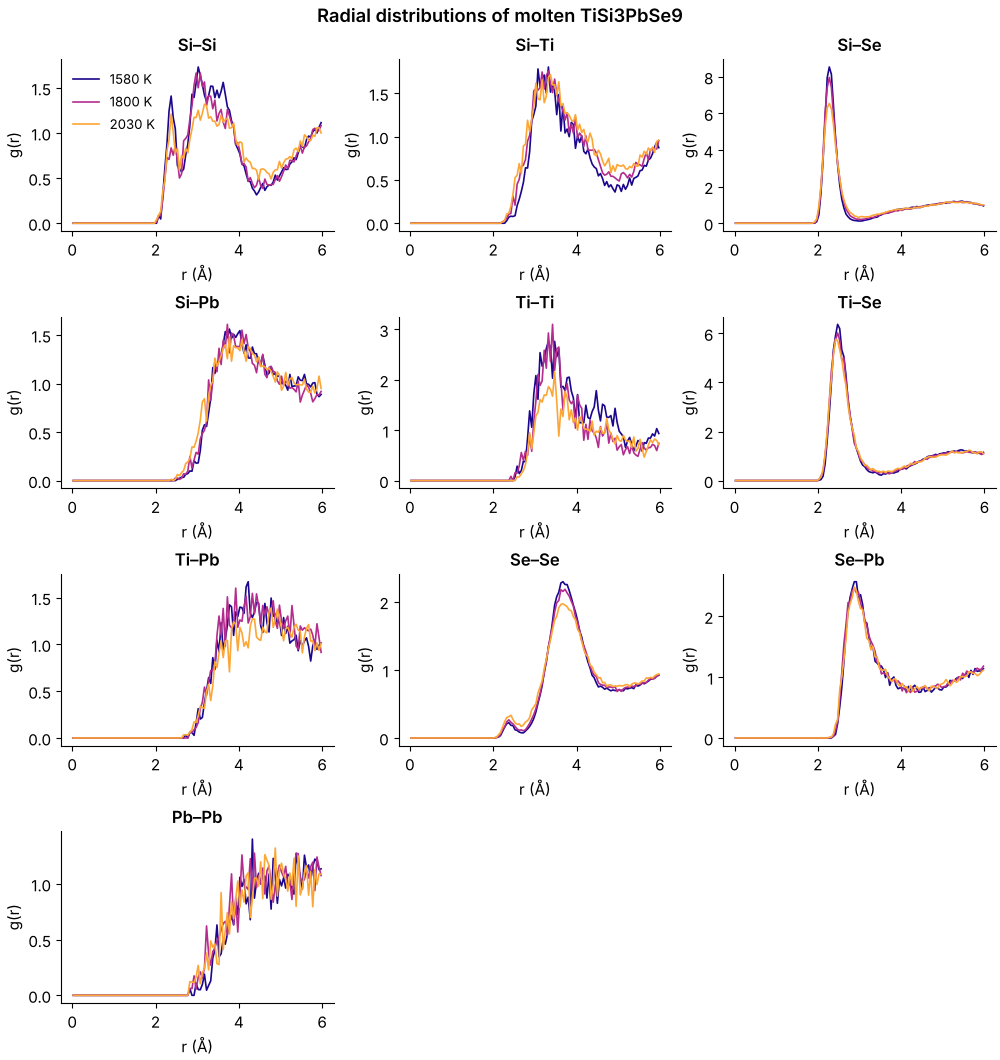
The radial distribution of each pair of elements in molten TiSi3PbSe9, at 1580, 1800 and 2030 K.

The number of neighbours is the integral of 4πr²ρ g(r) out to the minimum after the first peak, on the finer steps. A peak under 0.8 doesn't count, and a pair is left out unless g(r), smoothed, then falls to under 1 and under 0.6 of the peak within the range gathered.

| T (K) | Pair | Peak (Å) | Height | Minimum (Å) | Of the second round the first | Of the first round the second |
| --- | --- | --- | --- | --- | --- | --- |
| 1580 | Si–Si | 2.38 | 1.4 | 2.65 | 0.20 | 0.20 |
| 1800 | Si–Si | 2.98 | 1.7 | 4.80 | 2.22 | 2.22 |
| 1580 | Si–Ti | 3.08 | 1.8 | 4.95 | 0.85 | 2.55 |
| 1800 | Si–Ti | 3.33 | 1.8 | 5.00 | 0.93 | 2.79 |
| 2030 | Si–Ti | 3.38 | 1.7 | 4.95 | 0.99 | 2.98 |
| 1580 | Si–Se | 2.27 | 8.5 | 3.00 | 3.76 | 1.25 |
| 1800 | Si–Se | 2.27 | 8.0 | 3.05 | 3.73 | 1.24 |
| 2030 | Si–Se | 2.27 | 6.5 | 3.05 | 3.59 | 1.20 |
| 1800 | Si–Pb | 3.73 | 1.6 | 5.85 | 1.65 | 4.95 |
| 1580 | Ti–Ti | 3.33 | 2.8 | 5.40 | 1.77 | 1.77 |
| 1800 | Ti–Ti | 3.43 | 3.1 | 5.45 | 1.43 | 1.43 |
| 2030 | Ti–Ti | 3.48 | 2.2 | 5.65 | 1.44 | 1.44 |
| 1580 | Ti–Se | 2.48 | 6.4 | 3.55 | 5.39 | 0.60 |
| 1800 | Ti–Se | 2.48 | 6.0 | 3.70 | 5.39 | 0.60 |
| 2030 | Ti–Se | 2.43 | 5.8 | 3.65 | 5.37 | 0.60 |
| 1580 | Se–Se | 3.68 | 2.3 | 4.95 | 9.85 | 9.85 |
| 1800 | Se–Se | 3.73 | 2.2 | 5.10 | 10.11 | 10.11 |
| 2030 | Se–Se | 3.68 | 2.0 | 5.00 | 9.78 | 9.78 |
| 1580 | Se–Pb | 2.88 | 2.6 | 4.50 | 0.83 | 7.46 |
| 1800 | Se–Pb | 2.88 | 2.5 | 4.25 | 0.70 | 6.31 |
| 2030 | Se–Pb | 2.88 | 2.5 | 4.30 | 0.72 | 6.50 |

The same integral, out to about a covalent bond's length, shows bonds between elements that were given negative nominal charges, which those charges don't allow for. The crystal's are counted for as many atoms. All runs began from one melt, so any beyond the crystal's may have formed while that was made.

| T (K) | Pair | Within (Å) | Bonds in the box |
| --- | --- | --- | --- |
| crystal at rest | Se–Se | 2.75 | 0.0 |
| 1580 | Se–Se | 2.75 | 12.5 |
| 1800 | Se–Se | 2.75 | 14.8 |
| 2030 | Se–Se | 2.75 | 21.4 |

## Diffusion

The mean squared displacement of Si, in Å²:

| Time (ps) | 1580 K | 1800 K | 2030 K |
| --- | --- | --- | --- |
| 0.1 | 0.25 | 0.34 | 0.44 |
| 0.2 | 0.48 | 0.68 | 0.92 |
| 0.3 | 0.64 | 0.96 | 1.33 |
| 0.4 | 0.83 | 1.26 | 1.78 |
| 0.7 | 1.27 | 2.08 | 3.06 |
| 1.2 | 1.81 | 3.21 | 5.08 |
| 1.9 | 2.35 | 4.58 | 7.77 |
| 3.1 | 3.20 | 6.64 | 12.24 |
| 5.0 | 4.43 | 9.50 | 19.13 |
| 7.5 | 6.23 | 13.42 | 28.47 |
| 10.0 | 7.87 | 17.25 | 37.70 |
| 12.5 | 9.54 | 20.73 | 46.36 |
| 15.0 | 11.16 | 24.23 | 55.44 |
| 17.5 | 12.76 | 27.90 | 64.77 |
| 20.0 | 14.19 | 31.99 | 74.58 |

The mean squared displacement of Ti, in Å²:

| Time (ps) | 1580 K | 1800 K | 2030 K |
| --- | --- | --- | --- |
| 0.1 | 0.28 | 0.33 | 0.39 |
| 0.2 | 0.55 | 0.69 | 0.82 |
| 0.3 | 0.75 | 0.97 | 1.20 |
| 0.4 | 0.93 | 1.24 | 1.56 |
| 0.7 | 1.42 | 2.01 | 2.65 |
| 1.2 | 2.06 | 3.06 | 4.39 |
| 1.9 | 2.76 | 4.40 | 6.73 |
| 3.1 | 3.93 | 6.47 | 10.55 |
| 5.0 | 5.78 | 9.39 | 16.36 |
| 7.5 | 7.87 | 13.52 | 23.17 |
| 10.0 | 9.59 | 17.10 | 29.94 |
| 12.5 | 11.06 | 21.29 | 35.16 |
| 15.0 | 12.76 | 24.99 | 39.83 |
| 17.5 | 14.13 | 29.00 | 44.13 |
| 20.0 | 15.29 | 32.45 | 48.55 |

The mean squared displacement of Se, in Å²:

| Time (ps) | 1580 K | 1800 K | 2030 K |
| --- | --- | --- | --- |
| 0.1 | 0.32 | 0.37 | 0.42 |
| 0.2 | 0.70 | 0.86 | 1.02 |
| 0.3 | 1.00 | 1.27 | 1.57 |
| 0.4 | 1.28 | 1.67 | 2.11 |
| 0.7 | 1.92 | 2.71 | 3.62 |
| 1.2 | 2.71 | 4.14 | 5.93 |
| 1.9 | 3.55 | 5.82 | 8.97 |
| 3.1 | 4.82 | 8.40 | 13.87 |
| 5.0 | 6.74 | 11.92 | 21.56 |
| 7.5 | 9.37 | 16.65 | 31.87 |
| 10.0 | 11.75 | 20.80 | 41.57 |
| 12.5 | 14.07 | 24.84 | 51.03 |
| 15.0 | 16.24 | 29.05 | 60.81 |
| 17.5 | 18.59 | 33.81 | 70.34 |
| 20.0 | 20.31 | 37.46 | 79.73 |

The mean squared displacement of Pb, in Å²:

| Time (ps) | 1580 K | 1800 K | 2030 K |
| --- | --- | --- | --- |
| 0.1 | 0.17 | 0.19 | 0.21 |
| 0.2 | 0.55 | 0.64 | 0.72 |
| 0.3 | 1.02 | 1.19 | 1.37 |
| 0.4 | 1.50 | 1.78 | 2.09 |
| 0.7 | 2.75 | 3.45 | 4.28 |
| 1.2 | 4.37 | 5.95 | 7.76 |
| 1.9 | 6.25 | 9.20 | 12.33 |
| 3.1 | 9.13 | 14.31 | 19.65 |
| 5.0 | 13.08 | 22.10 | 31.42 |
| 7.5 | 18.65 | 31.87 | 47.83 |
| 10.0 | 24.71 | 40.58 | 62.50 |
| 12.5 | 30.76 | 48.85 | 76.32 |
| 15.0 | 37.09 | 57.42 | 89.67 |
| 17.5 | 43.75 | 66.57 | 104.96 |
| 20.0 | 49.12 | 75.56 | 119.33 |

D is a sixth of the slope between a tenth and four tenths of the run, with an error from resampling the atoms. The table has it in 10⁻⁵ cm²/s, which is a tenth of an Å²/ps.

| Element | 1580 K | 1800 K | 2030 K |
| --- | --- | --- | --- |
| Si | 1.08 ± 0.09 | 2.46 ± 0.27 | 6.09 ± 0.49 |
| Ti | 1.05 ± 0.13 | 2.57 ± 0.34 | 3.52 ± 0.49 |
| Se | 1.51 ± 0.09 | 2.83 ± 0.14 | 6.43 ± 0.30 |
| Pb | 4.05 ± 0.50 | 5.86 ± 0.78 | 9.62 ± 1.10 |

## Viscosity

The viscosity is V/kT times the integral of a shear stress's correlation with itself. Five independent shear stresses were followed, each in two halves of the run, and the error is the standard error of those ten. The table has the integral in mPa s against its upper limit.

| Limit (ps) | 1580 K | 1800 K | 2030 K |
| --- | --- | --- | --- |
| 0.2 | 1.29 ± 0.08 | 0.92 ± 0.08 | 0.89 ± 0.06 |
| 0.4 | 1.70 ± 0.12 | 1.12 ± 0.12 | 1.02 ± 0.07 |
| 0.6 | 1.98 ± 0.15 | 1.27 ± 0.18 | 1.10 ± 0.09 |
| 0.8 | 2.24 ± 0.20 | 1.42 ± 0.20 | 1.19 ± 0.10 |
| 1.0 | 2.50 ± 0.24 | 1.50 ± 0.23 | 1.26 ± 0.16 |
| 1.2 | 2.67 ± 0.31 | 1.54 ± 0.23 | 1.33 ± 0.18 |
| 1.4 | 2.84 ± 0.37 | 1.59 ± 0.25 | 1.34 ± 0.20 |
| 1.6 | 3.07 ± 0.42 | 1.57 ± 0.24 | 1.46 ± 0.21 |
| 1.8 | 3.31 ± 0.46 | 1.53 ± 0.26 | 1.46 ± 0.24 |
| 2.0 | 3.46 ± 0.47 | 1.56 ± 0.25 | 1.48 ± 0.27 |
| 2.2 | 3.53 ± 0.47 | 1.55 ± 0.27 | 1.48 ± 0.30 |
| 2.4 | 3.54 ± 0.51 | 1.56 ± 0.29 | 1.48 ± 0.31 |
| 2.6 | 3.54 ± 0.53 | 1.58 ± 0.31 | 1.57 ± 0.30 |
| 2.8 | 3.60 ± 0.55 | 1.52 ± 0.32 | 1.64 ± 0.30 |
| 3.0 | 3.69 ± 0.56 | 1.54 ± 0.33 | 1.65 ± 0.32 |
| 3.2 | 3.70 ± 0.60 | 1.53 ± 0.36 | 1.64 ± 0.31 |
| 3.4 | 3.66 ± 0.60 | 1.54 ± 0.39 | 1.63 ± 0.32 |
| 3.6 | 3.61 ± 0.63 | 1.53 ± 0.39 | 1.65 ± 0.35 |
| 3.8 | 3.57 ± 0.64 | 1.63 ± 0.38 | 1.61 ± 0.35 |
| 4.0 | 3.52 ± 0.67 | 1.64 ± 0.37 | 1.62 ± 0.34 |

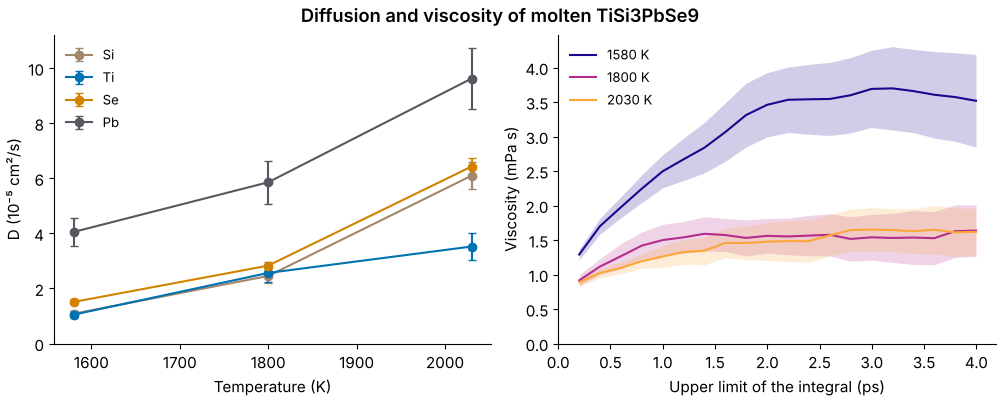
Each element's diffusion coefficient in molten TiSi3PbSe9 against temperature (left), and the Green–Kubo integral of its shear stress with its standard error (right). Its noise grows with the limit, so a viscosity is read from the first stretch that rises by under 15%, if there is one, and leaves out any later drift.

Noise grows with the limit, so the value taken is the mean over the first stretch, from 0.6, 1, 1.4 or 2 ps to twice that, in which the integral rises by under 15%. Half that stretch's change is added to its error in quadrature. Failing such a stretch the last is used, and gives only a lower limit if the rise is larger than the error. At 1580 K it is 3.58 ± 0.57 mPa s, from 2 to 4 ps. At 1800 K it is 1.55 ± 0.24 mPa s, from 1 to 2 ps. At 2030 K it is 1.59 ± 0.32 mPa s, from 2 to 4 ps.
